# Isotope shifts of the vibrations: Ca2Hf3Se8S24, polymorph S2

The nominal charges in Ca2Hf3Se8S24 are Ca +2, Hf +4, Se +4 and S -2.

The modes are from r²SCAN+rVV10, in our DFT code.

Changing an isotope changes the masses and leaves the force constants alone, so the shifts show which atoms each line belongs to. The dynamical matrix was built again from the force constants that were calculated for the vibrations at Γ, with each of the elements below in turn given another mass, and modes were paired by the overlap of their eigenvectors. A star marks a pair whose squared overlap is under 0.7, where the new mass mixes neighbouring modes and the shift means little. The masses are physical constants.

| Element | Usual mass (amu) | Substituted mass (amu) |
| --- | --- | --- |
| S | 32.060 | 33.968 |
| Ca | 40.078 | 43.955 |
| Se | 78.971 | 81.917 |

| cm⁻¹ | Symmetry | S's share (%), and shift with ³⁴S (cm⁻¹) | Ca's share (%), and shift with ⁴⁴Ca (cm⁻¹) | Se's share (%), and shift with ⁸²Se (cm⁻¹) |
| --- | --- | --- | --- | --- |
| 23.4 | A | 19, -0.13 | 2, -0.02 | 69, -0.29 |
| 28.7 | A | 27, -0.23 | 4, -0.06 | 56, -0.29 |
| 34.6 | A | 21, -0.22 | 1, -0.01 | 67, -0.42 |
| 38.9 | A | 38, -0.44 | 1, -0.03 | 37, -0.27 |
| 42.7 | A | 41, -0.51 | 4, -0.08 | 41, -0.33 |
| 45.5 | A | 24, -0.34 | 2, -0.05 | 65, -0.53 |
| 46.6 | A | 37, -0.50 | 1, -0.03 | 41, -0.36 |
| 49.4 | A | 49, -0.75 | 2, -0.04 | 35, -0.32 |
| 53.1 | A | 46, -0.71 | 2, -0.06 | 46, -0.46 |
| 54.6 | A | 46, -0.68 | 1, -0.04 | 45, -0.43 |
| 57.2 | A | 71, -1.15 | 1, -0.03 | 18, -0.19 |
| 58.7 | A | 35, -0.61 | 4, -0.11 | 50, -0.54 |
| 61.9 | A | 58, -1.09 | 5, -0.15 | 27, -0.32 |
| 66.0 | A | 41, -0.77 | 5, -0.18 | 50, -0.60 |
| 69.4 | A | 28, -0.58 | 2, -0.05 | 60, -0.78 |
| 70.8 | A | 42, -0.87 | 1, -0.04 | 44, -0.60 |
| 73.6 | A | 31, -0.66 | 1, -0.04 | 41, -0.53 |
| 74.5 | A | 46, -1.02 | 6, -0.20 | 41, -0.56 |
| 77.0 | A | 66, -1.47 | 2, -0.08 | 23, -0.34 |
| 78.6 | A | 51, -1.15 | 3, -0.12 | 29, -0.41 |
| 82.1 | A | 55, -1.40 | 1, -0.06 | 24, -0.41 |
| 83.7 | A | 42, -0.92 | 1, -0.03 | 26, -0.41 |
| 84.4 | A | 26, -0.64 | 2, -0.08 | 60, -0.91 |
| 88.3 | A | 46, -1.16 | 13, -0.58 | 24, -0.36 |
| 92.2 | A | 59, -1.59 | 10, -0.50 | 15, -0.25 |
| 94.1 | A | 63, -1.71 | 11, -0.53 | 12, -0.21 |
| 95.8 | A | 44, -1.19 | 8, -0.36 | 33, -0.57 |
| 101.4 | A | 44, -1.31 | 14, -0.64 | 18, -0.35 |
| 104.3 | A | 47, -1.44 | 10, -0.55 | 30, -0.62 |
| 105.6 | A | 57, -1.73 | 10, -0.51 | 15, -0.27 |
| 107.9 | A | 27, -0.88 | 9, -0.43 | 43, -0.84 |
| 110.1 | A | 49, -1.56 | 16, -0.84 | 21, -0.39 |
| 114.5 | A | 66, -2.27 | 4, -0.26 | 21, -0.48 |
| 116.1 | A | 47, -1.54 | 20, -1.04 | 17, -0.34 |
| 119.0 | A | 74, -2.49 | 13, -0.71 | 11, -0.27 |
| 120.4 | A | 47, -1.59 | 11, -0.63 | 15, -0.35 |
| 122.7 | A | 33, -1.13 | 8, -0.49 | 56, -1.21 |
| 126.0 | A | 49, -1.75 | 9, -0.49 | 36, -0.79 |
| 131.2 | A | 61, -2.26 | 25, -1.39 | 8, -0.19 |
| 135.9 | A | 54, -2.13 | 2, -0.19 | 39, -0.98 |
| 137.1 | A | 41, -1.66 | 11, -0.65 | 45, -1.15 |
| 141.4 | A | 68, -2.85 | 1, -0.06 | 25, -0.69 |
| 146.6 | A | 31, -1.64* | 2, -0.18 | 67, -1.78 |
| 147.6 | A | 53, -1.76* | 6, -0.35 | 34, -0.83 |
| 150.7 | A | 64, -2.83 | 14, -1.19 | 14, -0.47 |
| 152.2 | A | 43, -1.86 | 12, -0.71 | 25, -0.60 |
| 156.8 | A | 67, -3.25 | 14, -1.06 | 12, -0.32 |
| 158.6 | A | 85, -3.48 | 4, -0.21 | 5, -0.13 |
| 163.5 | A | 66, -2.96 | 19, -1.28 | 6, -0.17 |
| 176.3 | A | 81, -4.27 | 7, -0.60 | 11, -0.58 |
| 177.3 | A | 74, -3.55 | 4, -0.32 | 21, -0.43 |
| 187.1 | A | 94, -4.99 | 3, -0.23 | 1, -0.04 |
| 189.1 | A | 84, -4.55 | 13, -1.38 | 1, -0.03 |
| 197.4 | A | 83, -4.75 | 10, -1.35* | 4, -0.15 |
| 200.9 | A | 38, -2.30 | 49, -4.06* | 1, -0.06 |
| 202.9 | A | 80, -4.83 | 6, -0.51 | 11, -0.55 |
| 208.0 | A | 85, -4.89 | 6, -0.44 | 3, -0.08 |
| 210.0 | A | 10, -0.46* | 0, -0.04 | 89, -3.28 |
| 214.6 | A | 86, -5.42* | 2, -0.19 | 3, 0.08* |
| 215.0 | A | 79, -4.74 | 1, -0.06 | 18, -0.90* |
| 222.0 | A | 88, -5.62 | 6, -0.73 | 3, 0.05 |
| 224.1 | A | 63, -5.00 | 7, -0.70 | 27, 0.03* |
| 224.7 | A | 28, -0.75 | 3, -0.13 | 67, -4.02* |
| 227.6 | A | 95, -6.21 | 3, -0.29 | 1, -0.02 |
| 231.0 | A | 85, -5.59 | 8, -0.82 | 6, -0.53 |
| 232.5 | A | 83, -5.42 | 5, -0.44 | 7, -0.20 |
| 235.2 | A | 6, -0.72 | 0, -0.02 | 93, -3.78* |
| 236.4 | A | 77, -5.19 | 3, -0.35 | 2, -0.09 |
| 242.1 | A | 92, -6.14 | 2, -0.27 | 2, -0.07 |
| 243.6 | A | 88, -5.96 | 3, -0.39 | 3, -0.11 |
| 252.2 | A | 76, -5.58 | 20, -2.58 | 1, -0.03 |
| 257.0 | A | 91, -6.56 | 4, -0.41 | 1, -0.02 |
| 258.5 | A | 85, -6.18 | 7, -0.77 | 2, -0.10 |
| 262.8 | A | 88, -6.71 | 4, -0.71 | 1, -0.07 |
| 265.1 | A | 84, -6.37 | 10, -1.32 | 1, -0.06 |
| 269.1 | A | 80, -6.41 | 8, -1.02 | 6, -0.02 |
| 270.0 | A | 45, -5.13* | 4, -0.55 | 46, -4.12* |
| 271.7 | A | 41, -1.21* | 10, -0.74 | 46, -0.72* |
| 276.4 | A | 80, -6.50 | 11, -1.76 | 1, -0.05 |
| 278.1 | A | 79, -6.02* | 10, -0.65 | 4, -0.17 |
| 280.7 | A | 84, -6.52 | 4, -0.30 | 1, -0.04 |
| 282.9 | A | 84, -6.71 | 5, -0.55 | 1, -0.06 |
| 285.5 | A | 84, -6.68* | 1, -0.10 | 4, -0.22 |
| 285.7 | A | 89, -7.27* | 0, -0.03 | 0, -0.02 |
| 289.4 | A | 89, -7.24 | 0, -0.02 | 5, -0.27 |
| 295.5 | A | 83, -6.87 | 2, -0.21 | 1, -0.07 |
| 303.2 | A | 90, -7.77 | 0, -0.04 | 0, -0.01 |
| 311.8 | A | 81, -7.13 | 1, -0.19 | 18, -1.05 |
| 314.0 | A | 84, -7.39 | 12, -1.35 | 2, -0.09 |
| 330.5 | A | 100, -9.39 | 0, -0.02 | 0, 0.00 |
| 340.9 | A | 77, -7.43 | 0, -0.01 | 22, -1.37 |
| 357.6 | A | 95, -9.71 | 1, -0.18 | 1, -0.01 |
| 358.7 | A | 70, -7.08 | 0, 0.00 | 30, -2.00 |
| 364.8 | A | 78, -8.11 | 0, 0.00 | 21, -1.40 |
| 373.2 | A | 73, -7.70 | 0, -0.06 | 27, -1.79 |
| 384.6 | A | 100, -10.91 | 0, -0.02 | 0, 0.00 |
| 392.3 | A | 79, -8.80 | 0, -0.01 | 20, -1.44 |
| 430.6 | A | 100, -12.26 | 0, -0.01 | 0, 0.00 |
| 444.2 | A | 77, -9.74 | 0, 0.00 | 22, -1.78 |
| 458.3 | A | 100, -13.05 | 0, 0.00 | 0, 0.00 |
| 459.2 | A | 99, -12.88 | 0, -0.02 | 1, -0.08 |
| 465.7 | A | 99, -13.19 | 0, -0.01 | 0, 0.00 |
| 500.7 | A | 100, -14.25 | 0, -0.01 | 0, 0.00 |
| 506.3 | A | 100, -14.35 | 0, -0.04 | 0, 0.00 |
| 514.0 | A | 100, -14.60 | 0, -0.01 | 0, 0.00 |
| 517.0 | A | 100, -14.69 | 0, 0.00 | 0, -0.02 |
| 519.7 | A | 100, -14.76 | 0, -0.01 | 0, 0.00 |
| 530.1 | A | 100, -15.07 | 0, 0.00 | 0, -0.01 |

For a small change of mass, or a mode that the element dominates, and unless the mode mixes with a near one of its own symmetry, a shift is close to ω[√(1 − s(1 − m/m′)) − 1], where m and m′ are the two masses and s is the element's share of the kinetic energy. That is exact for a diatomic molecule, and for any mode to first order in the change of mass. For the mode at 530 cm⁻¹ (A) with ³⁴S that is 530.1 × [√(1 − 0.998 × 0.0562) − 1] = -15.07 cm⁻¹, against -15.07 from the whole matrix. The shifts are harmonic, and leave out the change of volume and the disorder of a mixture of isotopes.

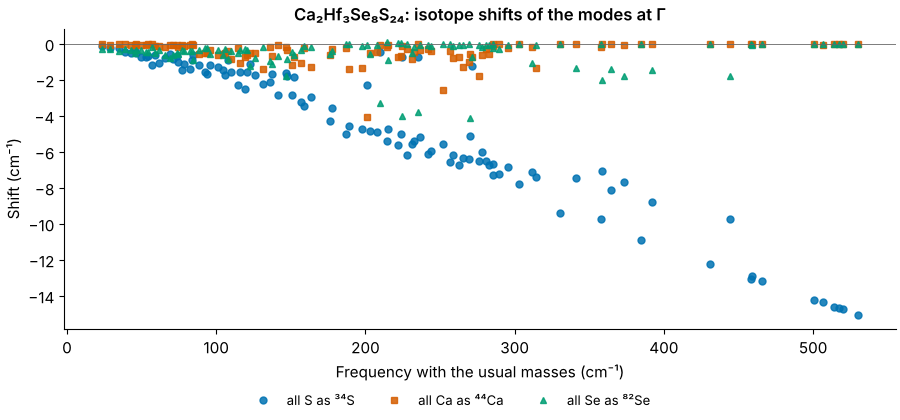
How far each real mode at Γ of polymorph S2 of Ca2Hf3Se8S24 moves when all atoms of one element are given another isotope's mass.
